# Bound pairs of defects: NaTi3Al3Br4Cl18, polymorph F1

The nominal charges in NaTi3Al3Br4Cl18 are Na +1, Ti +4, Al +3, Br -1 and Cl -1.

Defects of opposite charge attract, and two antisites that undo each other can sit side by side. So the cheapest neutral exchanges or pairs of vacancies were put in one cell and relaxed, the first on its chosen site and the second on the nearest site of its kind. A vacancy near its own interstitial wasn't tried. Such a pair may heal, but where it doesn't it can be much cheaper than the two apart. Such a cell is neutral, but its dipole still meets its images. That is taken away as for two point charges, of the size that the two have when apart, in the static permittivity, and half of it joins the error bar, taken at their nominal charges if those are larger.

The supercell of 116 atoms, the settings of VASP's r²SCAN+rVV10, the formation energy and the crystal's chemical potentials are those of the native point defects. There the perfect cell's energy was −1071.7692 eV, and HSE06's band edges gave E_v = −1.825 eV and a gap of 3.89 eV.

The conduction bottom is a level of single Ti ions, on which electrons trap themselves by 0.11 eV. So where a host Ti holds a defect's carrier, a transition level no more than 0.1 eV deeper than that is that of the host's own electrons, which the defect hardly binds. Each charge's carriers may have ended on other ions, so such a level that skips a charge is no sign of a negative U.

## The Br-on-Cl antisite with the Cl-on-Br antisite

The two sites are 3.84 Å apart in the perfect crystal. VASP printed this energy after each step of the relaxation, in eV, and then these last iterations.

```
   1 F= -.10715247E+04 E0= -.10715247E+04  d E =-.182118E-24
   1 F= -.10709989E+04 E0= -.10709989E+04  d E =-.107100E+04
   2 F= -.10717578E+04 E0= -.10717578E+04  d E =-.107176E+04
   3 F= -.10718687E+04 E0= -.10718687E+04  d E =-.107187E+04
   4 F= -.10714234E+04 E0= -.10714234E+04  d E =-.107142E+04
   5 F= -.10717073E+04 E0= -.10717073E+04  d E =-.107171E+04
   6 F= -.10717372E+04 E0= -.10717372E+04  d E =-.107174E+04
   7 F= -.10717624E+04 E0= -.10717624E+04  d E =-.107176E+04
   8 F= -.10717678E+04 E0= -.10717678E+04  d E =-.107177E+04
   9 F= -.10717737E+04 E0= -.10717737E+04  d E =-.107177E+04
  10 F= -.10717810E+04 E0= -.10717810E+04  d E =-.107178E+04
  11 F= -.10717875E+04 E0= -.10717875E+04  d E =-.107179E+04
  12 F= -.10717914E+04 E0= -.10717914E+04  d E =-.107179E+04
   1 F= -.10717927E+04 E0= -.10717927E+04  d E =-.570265E-17
   1 F= -.10716482E+04 E0= -.10716482E+04  d E =-.198080E-15
   1 F= -.10716483E+04 E0= -.10716483E+04  d E =-.309771E-20
   1 F= -.10712852E+04 E0= -.10712852E+04  d E =-.107129E+04
   2 F= -.10717403E+04 E0= -.10717403E+04  d E =-.107174E+04
   3 F= -.10717742E+04 E0= -.10717742E+04  d E =-.107177E+04
   4 F= -.10717915E+04 E0= -.10717915E+04  d E =-.107179E+04
   5 F= -.10717929E+04 E0= -.10717929E+04  d E =-.107179E+04
   6 F= -.10717947E+04 E0= -.10717947E+04  d E =-.107179E+04
   7 F= -.10717947E+04 E0= -.10717947E+04  d E =-.107179E+04
   8 F= -.10717952E+04 E0= -.10717952E+04  d E =-.107180E+04
   1 F= -.10717955E+04 E0= -.10717955E+04  d E =-.378742E-17

       N       E                     dE             d eps       ncg     rms          rms(c)
...
DAV:   3    -0.107179810979E+04    0.28673E-01   -0.10990E-01   992   0.647E-01    0.512E-01
DAV:   4    -0.107179670434E+04    0.14055E-02   -0.44779E-02  1092   0.399E-01    0.403E-01
DAV:   5    -0.107179642739E+04    0.27695E-03   -0.99953E-03  1048   0.174E-01    0.299E-01
DAV:   6    -0.107179579080E+04    0.63658E-03   -0.18402E-03   872   0.984E-02    0.167E-01
DAV:   7    -0.107179551652E+04    0.27428E-03   -0.13697E-03   744   0.778E-02    0.675E-02
DAV:   8    -0.107179545389E+04    0.62634E-04   -0.47276E-04   472   0.478E-02
   1 F= -.10717955E+04 E0= -.10717955E+04  d E =-.378742E-17

  free  energy   TOTEN  =     -1071.79545389 eV
  energy  without entropy=    -1071.79545389  energy(sigma->0) =    -1071.79545389
```

With the other k-point the same atoms gave this.

```
   1 F= -.10717943E+04 E0= -.10717943E+04  d E =-.241455E-23
```

Among the native defects, the two relaxed states gave these values.

| State | E_defect − E_perfect (eV) | Far atoms' constant (V) | E_corr (eV) | E_f against the pure elements, at E_F = 0 (eV) |
|---|---|---|---|---|
| Br-on-Cl antisite at 0 | −6.668 | 0.000 | 0.000 | 0.45 |
| Cl-on-Br antisite at 0 | 6.626 | 0.000 | 0.000 | −0.49 |

The pair's cell lies −1071.7955 − (−1071.7692) = −0.026 eV from the perfect one, and its largest force ended at 0.031 eV/Å. The last 10 of those steps, a run of their own, and the second sampling of k took 39 min of wall time on 16 CPU cores. Far apart the two are cheapest at charges 0 and 0, where they cost (−6.668) + (0.000) + (6.626) + (0.000) = −0.041 eV, counting each one's difference and its correction. Their binding energy is −0.041 − (−0.026) = −0.02 ± 0.01 eV, where a positive value means that they attract. The error bar covers the k-points, the corrections and the three relaxations, and leaves out strain between images and the functional. An exchange adds and removes nothing, so the pair costs −0.03 eV under any conditions.

## The Cl vacancy with the Na vacancy

The two sites are 6.52 Å apart in the perfect crystal. VASP printed this energy after each step of the relaxation, in eV, and then these last iterations.

```
   1 F= -.10550644E+04 E0= -.10550644E+04  d E =-.297757E-06
   1 F= -.10548485E+04 E0= -.10548485E+04  d E =-.105485E+04
   2 F= -.10552688E+04 E0= -.10552688E+04  d E =-.105527E+04
   3 F= -.10553311E+04 E0= -.10553311E+04  d E =-.105533E+04
   4 F= -.10553596E+04 E0= -.10553596E+04  d E =-.105536E+04
   5 F= -.10553710E+04 E0= -.10553710E+04  d E =-.105537E+04
   6 F= -.10553895E+04 E0= -.10553895E+04  d E =-.105539E+04
   7 F= -.10553975E+04 E0= -.10553975E+04  d E =-.105540E+04
   8 F= -.10554129E+04 E0= -.10554129E+04  d E =-.105541E+04
   9 F= -.10554495E+04 E0= -.10554495E+04  d E =-.105545E+04
  10 F= -.10554863E+04 E0= -.10554863E+04  d E =-.105549E+04
  11 F= -.10555059E+04 E0= -.10555059E+04  d E =-.105551E+04
  12 F= -.10555495E+04 E0= -.10555495E+04  d E =-.105555E+04
  13 F= -.10555974E+04 E0= -.10555974E+04  d E =-.105560E+04
  14 F= -.10556294E+04 E0= -.10556294E+04  d E =-.105563E+04
  15 F= -.10558064E+04 E0= -.10558064E+04  d E =-.105581E+04
  16 F= -.10559057E+04 E0= -.10559057E+04  d E =-.105591E+04
  17 F= -.10560264E+04 E0= -.10560264E+04  d E =-.105603E+04
  18 F= -.10559934E+04 E0= -.10559934E+04  d E =-.105599E+04
  19 F= -.10561373E+04 E0= -.10561373E+04  d E =-.105614E+04
  20 F= -.10561849E+04 E0= -.10561849E+04  d E =-.105618E+04
  21 F= -.10562292E+04 E0= -.10562292E+04  d E =-.105623E+04
  22 F= -.10562489E+04 E0= -.10562489E+04  d E =-.105625E+04
  23 F= -.10562773E+04 E0= -.10562773E+04  d E =-.105628E+04
  24 F= -.10563015E+04 E0= -.10563015E+04  d E =-.105630E+04
  25 F= -.10563265E+04 E0= -.10563265E+04  d E =-.105633E+04
  26 F= -.10563460E+04 E0= -.10563460E+04  d E =-.105635E+04
  27 F= -.10563679E+04 E0= -.10563679E+04  d E =-.105637E+04
  28 F= -.10563904E+04 E0= -.10563904E+04  d E =-.105639E+04
  29 F= -.10564152E+04 E0= -.10564152E+04  d E =-.105642E+04
  30 F= -.10564435E+04 E0= -.10564435E+04  d E =-.105644E+04
  31 F= -.10564857E+04 E0= -.10564857E+04  d E =-.105649E+04
  32 F= -.10565188E+04 E0= -.10565188E+04  d E =-.105652E+04
  33 F= -.10565666E+04 E0= -.10565666E+04  d E =-.105657E+04
  34 F= -.10566412E+04 E0= -.10566412E+04  d E =-.105664E+04
  35 F= -.10566936E+04 E0= -.10566936E+04  d E =-.105669E+04
  36 F= -.10567343E+04 E0= -.10567343E+04  d E =-.105673E+04
  37 F= -.10567160E+04 E0= -.10567160E+04  d E =-.105672E+04
  38 F= -.10568014E+04 E0= -.10568014E+04  d E =-.105680E+04
  39 F= -.10568316E+04 E0= -.10568316E+04  d E =-.105683E+04
  40 F= -.10568613E+04 E0= -.10568613E+04  d E =-.105686E+04
  41 F= -.10568711E+04 E0= -.10568711E+04  d E =-.105687E+04
  42 F= -.10568838E+04 E0= -.10568838E+04  d E =-.105688E+04
  43 F= -.10568839E+04 E0= -.10568839E+04  d E =-.105688E+04
  44 F= -.10568918E+04 E0= -.10568918E+04  d E =-.105689E+04
  45 F= -.10568937E+04 E0= -.10568937E+04  d E =-.105689E+04
  46 F= -.10569007E+04 E0= -.10569007E+04  d E =-.105690E+04
  47 F= -.10569013E+04 E0= -.10569013E+04  d E =-.105690E+04
  48 F= -.10569056E+04 E0= -.10569056E+04  d E =-.105691E+04
  49 F= -.10569075E+04 E0= -.10569075E+04  d E =-.105691E+04
  50 F= -.10569105E+04 E0= -.10569105E+04  d E =-.105691E+04
  51 F= -.10569130E+04 E0= -.10569130E+04  d E =-.105691E+04
  52 F= -.10569145E+04 E0= -.10569145E+04  d E =-.105691E+04
   1 F= -.10569151E+04 E0= -.10569151E+04  d E =-.340117E-25
   1 F= -.10569080E+04 E0= -.10569080E+04  d E =-.142990E-25
   1 F= -.10569169E+04 E0= -.10569169E+04  d E =-.164394E-27
   1 F= -.10569116E+04 E0= -.10569116E+04  d E =-.630868E-28
   1 F= -.10569187E+04 E0= -.10569187E+04  d E =-.118128E-23

       N       E                     dE             d eps       ncg     rms          rms(c)
...
DAV:   7    -0.105692220887E+04    0.80275E-02   -0.12791E-01  1096   0.605E-01    0.628E-01
DAV:   8    -0.105692054812E+04    0.16607E-02   -0.31053E-02  1096   0.350E-01    0.478E-01
DAV:   9    -0.105691869133E+04    0.18568E-02   -0.60564E-03  1080   0.150E-01    0.315E-01
DAV:  10    -0.105691859773E+04    0.93603E-04   -0.85542E-03  1088   0.163E-01    0.123E-01
DAV:  11    -0.105691874572E+04   -0.14800E-03   -0.30899E-03   944   0.107E-01    0.107E-01
DAV:  12    -0.105691867715E+04    0.68577E-04   -0.43380E-04   488   0.500E-02
   1 F= -.10569187E+04 E0= -.10569187E+04  d E =-.118128E-23

  free  energy   TOTEN  =     -1056.91867715 eV
  energy  without entropy=    -1056.91867715  energy(sigma->0) =    -1056.91867715
```

With the other k-point the same atoms gave this.

```
   1 F= -.10569178E+04 E0= -.10569178E+04  d E =-.127435E-37
```

Among the native defects, the two relaxed states gave these values.

| State | E_defect − E_perfect (eV) | Far atoms' constant (V) | E_corr (eV) | E_f against the pure elements, at E_F = 0 (eV) |
|---|---|---|---|---|
| Cl vacancy at +1 | 7.447 | 0.169 | 0.201 | −0.13 |
| Na vacancy at −1 | 7.115 | 0.023 | 0.393 | 6.06 |

The pair's cell lies −1056.9187 − (−1071.7692) = 14.850 eV from the perfect one, and its largest force ended at 0.040 eV/Å. The relaxation and the second sampling of k took 178 min of wall time on 16 CPU cores. Far apart the two are cheapest at charges +1 and −1, where they cost (7.447) + (0.201) + (7.115) + (0.393) = 15.157 eV, counting each one's difference and its correction. Two such point charges attract by 0.696 eV among their images and by 0.596 eV alone, so +0.100 eV is added to the pair's cell. Their binding energy is 15.157 − (14.950) = 0.21 ± 0.17 eV, where a positive value means that they attract. The error bar covers the k-points, the corrections and the three relaxations, and leaves out strain between images and the functional. With the removed atoms returned to their reservoirs, the pair costs 1.52 eV when Cl-rich and 1.52 eV when Cl-poor.

## The Br vacancy with the Na vacancy

The two sites are 4.48 Å apart in the perfect crystal. VASP printed this energy after each step of the relaxation, in eV, and then these last iterations.

```
   1 F= -.10486196E+04 E0= -.10486196E+04  d E =-.208040E-14
   1 F= -.10485801E+04 E0= -.10485801E+04  d E =-.104858E+04
   2 F= -.10488311E+04 E0= -.10488311E+04  d E =-.104883E+04
   3 F= -.10489947E+04 E0= -.10489947E+04  d E =-.104899E+04
   4 F= -.10490834E+04 E0= -.10490834E+04  d E =-.104908E+04
   5 F= -.10491817E+04 E0= -.10491817E+04  d E =-.104918E+04
   6 F= -.10492539E+04 E0= -.10492539E+04  d E =-.104925E+04
   7 F= -.10493609E+04 E0= -.10493609E+04  d E =-.104936E+04
   8 F= -.10494700E+04 E0= -.10494700E+04  d E =-.104947E+04
   9 F= -.10495857E+04 E0= -.10495857E+04  d E =-.104959E+04
  10 F= -.10498083E+04 E0= -.10498083E+04  d E =-.104981E+04
  11 F= -.10499945E+04 E0= -.10499945E+04  d E =-.104999E+04
  12 F= -.10501711E+04 E0= -.10501711E+04  d E =-.105017E+04
  13 F= -.10503248E+04 E0= -.10503248E+04  d E =-.105032E+04
  14 F= -.10504160E+04 E0= -.10504160E+04  d E =-.105042E+04
  15 F= -.10504702E+04 E0= -.10504702E+04  d E =-.105047E+04
  16 F= -.10505398E+04 E0= -.10505398E+04  d E =-.105054E+04
  17 F= -.10505536E+04 E0= -.10505536E+04  d E =-.105055E+04
  18 F= -.10505955E+04 E0= -.10505955E+04  d E =-.105060E+04
  19 F= -.10506317E+04 E0= -.10506317E+04  d E =-.105063E+04
  20 F= -.10506648E+04 E0= -.10506648E+04  d E =-.105066E+04
  21 F= -.10506867E+04 E0= -.10506867E+04  d E =-.105069E+04
  22 F= -.10507072E+04 E0= -.10507072E+04  d E =-.105071E+04
  23 F= -.10507256E+04 E0= -.10507256E+04  d E =-.105073E+04
  24 F= -.10507372E+04 E0= -.10507372E+04  d E =-.105074E+04
  25 F= -.10507471E+04 E0= -.10507471E+04  d E =-.105075E+04
  26 F= -.10507512E+04 E0= -.10507512E+04  d E =-.105075E+04
  27 F= -.10507568E+04 E0= -.10507568E+04  d E =-.105076E+04
  28 F= -.10507599E+04 E0= -.10507599E+04  d E =-.105076E+04
  29 F= -.10507623E+04 E0= -.10507623E+04  d E =-.105076E+04
   1 F= -.10507633E+04 E0= -.10507633E+04  d E =-.126329E-20
   1 F= -.10507459E+04 E0= -.10507459E+04  d E =-.380321E-23
   1 F= -.10507642E+04 E0= -.10507642E+04  d E =-.227167E-25

       N       E                     dE             d eps       ncg     rms          rms(c)
...
DAV:   8    -0.105076859462E+04    0.36634E-02   -0.63223E-02  1072   0.535E-01    0.683E-01
DAV:   9    -0.105076480062E+04    0.37940E-02   -0.16953E-02  1080   0.249E-01    0.462E-01
DAV:  10    -0.105076467852E+04    0.12211E-03   -0.16863E-02  1088   0.219E-01    0.175E-01
DAV:  11    -0.105076440872E+04    0.26980E-03   -0.38435E-03   984   0.169E-01    0.128E-01
DAV:  12    -0.105076418050E+04    0.22821E-03   -0.25537E-03   984   0.103E-01    0.126E-01
DAV:  13    -0.105076415829E+04    0.22214E-04   -0.74412E-04   552   0.724E-02
   1 F= -.10507642E+04 E0= -.10507642E+04  d E =-.227167E-25

  free  energy   TOTEN  =     -1050.76415829 eV
  energy  without entropy=    -1050.76415829  energy(sigma->0) =    -1050.76415829
```

With the other k-point the same atoms gave this.

```
   1 F= -.10507634E+04 E0= -.10507634E+04  d E =-.195787E-25
```

Among the native defects, the two relaxed states gave these values.

| State | E_defect − E_perfect (eV) | Far atoms' constant (V) | E_corr (eV) | E_f against the pure elements, at E_F = 0 (eV) |
|---|---|---|---|---|
| Br vacancy at +1 | 14.344 | 0.198 | 0.173 | −0.37 |
| Na vacancy at −1 | 7.115 | 0.023 | 0.393 | 6.06 |

The pair's cell lies −1050.7642 − (−1071.7692) = 21.005 eV from the perfect one, and its largest force ended at 0.073 eV/Å. The relaxation and the second sampling of k took 130 min of wall time on 16 CPU cores. Far apart the two are cheapest at charges +1 and −1, where they cost (14.344) + (0.173) + (7.115) + (0.393) = 22.026 eV, counting each one's difference and its correction. Two such point charges attract by 0.905 eV among their images and by 0.861 eV alone, so +0.044 eV is added to the pair's cell. Their binding energy is 22.026 − (21.049) = 0.98 ± 0.17 eV, where a positive value means that they attract. The error bar covers the k-points, the corrections and the three relaxations, and leaves out strain between images and the functional. With the removed atoms returned to their reservoirs, the pair costs 0.97 eV when Cl-rich and 0.97 eV when Cl-poor.

At the undoped crystal's Fermi level at 600 K a lone defect can take another charge. In their lowest charges there, the two cost 1.95 eV when Cl-rich and 1.77 eV when Cl-poor, so against those the neutral pair is bound by 0.98 and 0.79 eV. A charged pair wasn't tried, and could bind more.

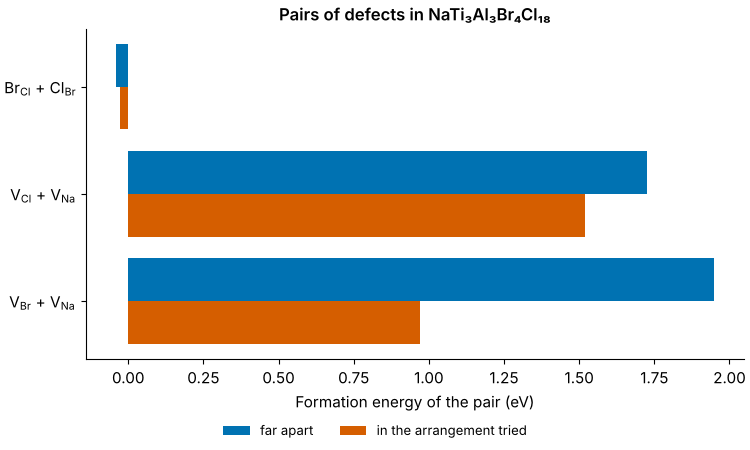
Each neutral pair's formation energy with its two defects far apart, and with the second on the nearest site of its kind to the first one's chosen site, which needn't be the closest pair in the crystal. The difference is their binding energy. A subscript is the site.

One arrangement of each pair was tried: the first defect on its chosen site, and the second on the nearest to that, which needn't be its own best. Another may bind more strongly.
